# Powder patterns and thermal motion: CsPoF3, polymorph S39

DFT here is VASP in r²SCAN+rVV10.

The nominal charges in CsPoF3 are Cs +1, Po +2 and F -1.

The potential here is PET-MAD (pet-mad-s v1.6.0), an open one that learned r²SCAN and covers these elements. It has no spin–orbit coupling, and no bar covers that. Po is given a mass of 208.98, and the heat and damage of radioactive decay are left out.

A powder pattern is how a laboratory would recognise the phase. The lines' places follow from the cell by Bragg's law, λ = 2d sin θ, and their strengths from the structure factor F = Σ f·exp(−2π² g·U·g)·exp(2πi g·r), summed over the atoms. Here g is the reciprocal vector of length 1/d, r an atom's place, U its tensor of mean square displacements, and f its scattering strength. For X-rays f starts at the atomic number and falls with sin θ/λ, and for neutrons it's a fixed length, which doesn't grow with the atomic number. Both come from standard tables for neutral, natural atoms. The wavelength is set to λ = 1.5406 Å (copper Kα₁) throughout.

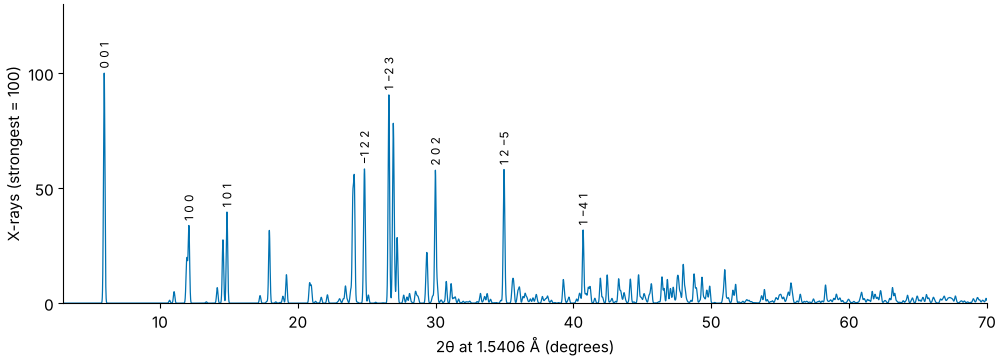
The calculated powder pattern of S39, for X-rays. Lines are given a full width of 0.12°, and some strong peaks are labelled, in the conventional cell of S39, by the reflection that adds the most at their top.

## Polymorph S39

DFT's static cell, in P1, has a = 7.822, b = 8.687 and c = 15.442 Å, with α = 98.2°, β = 102.9° and γ = 106.0°. The thermal strain comes from PET-MAD's phonons in twelve strained cells. To first order it is the elastic compliance times Σ E·γ/V, where E is a mode's energy with its zero-point part, γ its Grüneisen tensor and V the volume. At 300 K that gives 1.32%, 1.99% and 0.67% along a, b and c. The cell then has a = 7.923, b = 8.860 and c = 15.545 Å, with α = 98.5°, β = 102.1° and γ = 107.0°, which is 3.7% larger in volume. The fractional coordinates are left as DFT's.

### Thermal motion

An atom of mass m has U = Σ E·e·e*/(m·ω²), averaged over the mesh's wave vectors and summed over the branches, where E is a mode's energy with its zero-point part and e the atom's part of its eigenvector. These come from PET-MAD's harmonic phonons, on a mesh of 10×8×4. A finite mesh misses a little of the longest waves' motion. At 300 K the distinct sites have the following, in Å², with B = 8π²U for the mean.

| Element and Wyckoff letter | x | y | z | Least U | Middle | Greatest | Mean U | B |
| --- | --- | --- | --- | --- | --- | --- | --- | --- |
| F a | 0.5133 | 0.5661 | 0.6837 | 0.0200 | 0.0278 | 0.0595 | 0.0357 | 2.82 |
| F a | 0.5436 | 0.9264 | 0.3054 | 0.0203 | 0.0265 | 0.0525 | 0.0331 | 2.61 |
| F a | 0.7296 | 0.3813 | 0.8536 | 0.0172 | 0.0379 | 0.0446 | 0.0332 | 2.62 |
| F a | 0.4032 | 0.1653 | 0.3158 | 0.0196 | 0.0296 | 0.0328 | 0.0273 | 2.16 |
| F a | 0.1679 | 0.3717 | 0.3358 | 0.0183 | 0.0308 | 0.0325 | 0.0272 | 2.15 |
| F a | 0.8966 | 0.1141 | 0.6573 | 0.0233 | 0.0303 | 0.0402 | 0.0313 | 2.47 |
| F a | 0.6426 | 0.6630 | 0.8687 | 0.0180 | 0.0449 | 0.0529 | 0.0386 | 3.04 |
| F a | 0.7963 | 0.8485 | 0.7614 | 0.0235 | 0.0477 | 0.0584 | 0.0432 | 3.41 |
| F a | 0.4119 | 0.8262 | 0.1245 | 0.0176 | 0.0349 | 0.0436 | 0.0321 | 2.53 |
| F a | 0.3350 | 0.1028 | 0.1381 | 0.0171 | 0.0384 | 0.0425 | 0.0327 | 2.58 |
| F a | 0.0355 | 0.1826 | 0.8674 | 0.0194 | 0.0319 | 0.0410 | 0.0308 | 2.43 |
| F a | 0.0238 | 0.3059 | 0.1215 | 0.0202 | 0.0336 | 0.0425 | 0.0321 | 2.53 |
| F a | 0.6594 | 0.3216 | 0.6756 | 0.0200 | 0.0309 | 0.0367 | 0.0292 | 2.31 |
| F a | 0.5551 | 0.4773 | 0.3065 | 0.0193 | 0.0281 | 0.0512 | 0.0329 | 2.60 |
| F a | 0.5178 | 0.0171 | 0.6853 | 0.0202 | 0.0273 | 0.0537 | 0.0337 | 2.66 |
| F a | 0.2720 | 0.5843 | 0.2315 | 0.0228 | 0.0476 | 0.0529 | 0.0411 | 3.25 |
| F a | 0.1625 | 0.8488 | 0.3321 | 0.0231 | 0.0342 | 0.0380 | 0.0318 | 2.51 |
| F a | 0.9007 | 0.6361 | 0.6569 | 0.0189 | 0.0318 | 0.0395 | 0.0300 | 2.37 |
| F a | 0.6545 | 0.0720 | 0.8664 | 0.0181 | 0.0338 | 0.0485 | 0.0334 | 2.64 |
| F a | 0.0030 | 0.4251 | 0.7798 | 0.0206 | 0.0318 | 0.0350 | 0.0291 | 2.30 |
| F a | 0.0300 | 0.7458 | 0.1196 | 0.0183 | 0.0316 | 0.0406 | 0.0302 | 2.38 |
| F a | 0.4168 | 0.4191 | 0.1211 | 0.0160 | 0.0460 | 0.0587 | 0.0402 | 3.18 |
| F a | 0.0374 | 0.7456 | 0.8733 | 0.0200 | 0.0336 | 0.0413 | 0.0316 | 2.50 |
| F a | 0.0605 | 0.0480 | 0.2107 | 0.0211 | 0.0318 | 0.0355 | 0.0295 | 2.33 |
| Cs a | 0.5329 | 0.0051 | 0.4952 | 0.0190 | 0.0233 | 0.0305 | 0.0242 | 1.91 |
| Cs a | 0.1393 | 0.5247 | 0.9962 | 0.0189 | 0.0259 | 0.0561 | 0.0336 | 2.66 |
| Cs a | 0.7530 | 0.2293 | 0.2344 | 0.0178 | 0.0452 | 0.0508 | 0.0379 | 2.99 |
| Cs a | 0.3104 | 0.2615 | 0.7586 | 0.0170 | 0.0419 | 0.0436 | 0.0342 | 2.70 |
| Cs a | 0.5310 | 0.4755 | 0.4954 | 0.0192 | 0.0231 | 0.0340 | 0.0255 | 2.01 |
| Cs a | 0.9245 | 0.9738 | 0.9944 | 0.0192 | 0.0260 | 0.0585 | 0.0346 | 2.73 |
| Cs a | 0.7343 | 0.7320 | 0.2196 | 0.0210 | 0.0276 | 0.0488 | 0.0325 | 2.57 |
| Cs a | 0.3304 | 0.7706 | 0.7704 | 0.0232 | 0.0285 | 0.0468 | 0.0329 | 2.59 |
| Po a | 0.2832 | 0.3464 | 0.2204 | 0.0136 | 0.0170 | 0.0225 | 0.0177 | 1.40 |
| Po a | 0.7851 | 0.1816 | 0.7709 | 0.0126 | 0.0148 | 0.0243 | 0.0172 | 1.36 |
| Po a | 0.0709 | 0.1108 | 0.4369 | 0.0155 | 0.0173 | 0.0220 | 0.0183 | 1.44 |
| Po a | 0.9955 | 0.3755 | 0.5541 | 0.0162 | 0.0173 | 0.0231 | 0.0189 | 1.49 |
| Po a | 0.2766 | 0.9154 | 0.2196 | 0.0126 | 0.0144 | 0.0237 | 0.0169 | 1.33 |
| Po a | 0.7830 | 0.6098 | 0.7709 | 0.0147 | 0.0172 | 0.0226 | 0.0182 | 1.44 |
| Po a | 0.0818 | 0.6191 | 0.4381 | 0.0154 | 0.0164 | 0.0222 | 0.0180 | 1.42 |
| Po a | 0.9819 | 0.8701 | 0.5534 | 0.0156 | 0.0158 | 0.0215 | 0.0177 | 1.39 |

| T (K) | Mean U of F | Mean U of Cs | Mean U of Po |
| --- | --- | --- | --- |
| 0 | 0.0058 | 0.0027 | 0.0014 |
| 100 | 0.0125 | 0.0109 | 0.0061 |
| 200 | 0.0225 | 0.0214 | 0.0120 |
| 300 | 0.0329 | 0.0319 | 0.0179 |
| 400 | 0.0435 | 0.0425 | 0.0238 |
| 600 | 0.0648 | 0.0637 | 0.0356 |
| 900 | 0.0969 | 0.0955 | 0.0534 |

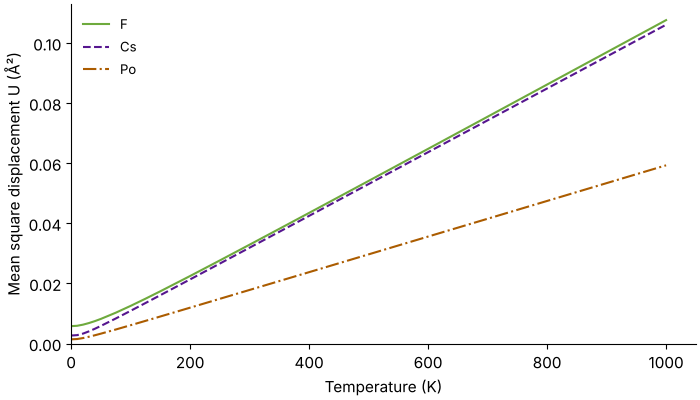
The harmonic mean square displacement along one direction in S39, averaged over directions and over each element's atoms. What remains at 0 K is zero-point motion.

### The strongest X-ray line, worked through

For 0 0 1, d = 14.8217 Å, so 2θ = 5.96° and sin θ/λ = 0.0337 per Å. Each element's sum is over its atoms in the calculated cell of 40, and holds their phases and thermal factors.

| Element | f (electrons) | Sum, real part | Imaginary part |
| --- | --- | --- | --- |
| F | 8.91 | 3.018 | −0.087 |
| Cs | 54.28 | 0.468 | −0.014 |
| Po | 83.36 | −3.091 | 0.085 |

Adding f times each sum gives |F| = 205.5 electrons. The line's strength is |F|² times the number of equivalent reflections, 2, times the Lorentz and polarisation factor (1 + cos²2θ)/(sin²θ·cos θ) = 737.5.

### Lines

From 2θ = 3.1° to 70°, 219 distinct reflections reach 1% of the strongest for X-rays. These are the 150 strongest. Reflections that overlap are listed apart.

| h k l | d (Å) | 2θ (°) | Equivalents | X-ray F (electrons) | X-ray strength (strongest = 100) |
| --- | --- | --- | --- | --- | --- |
| 0 0 1 | 14.8217 | 5.96 | 2 | 205.5 | 100.0 |
| 0 1 −1 | 8.0142 | 11.03 | 2 | 85.4 | 5.0 |
| 0 0 2 | 7.4109 | 11.93 | 2 | 146.8 | 12.6 |
| 1 0 −1 | 7.3772 | 11.99 | 2 | 129.5 | 9.7 |
| 1 0 0 | 7.3054 | 12.11 | 2 | 241.1 | 33.0 |
| 0 1 −2 | 6.2506 | 14.16 | 2 | 72.0 | 2.1 |
| −1 1 1 | 6.2489 | 14.16 | 2 | 105.6 | 4.6 |
| 1 0 −2 | 6.0728 | 14.57 | 2 | 265.7 | 27.5 |
| 1 0 1 | 5.9544 | 14.87 | 2 | 325.2 | 39.6 |
| −1 1 2 | 5.1312 | 17.27 | 2 | 109.2 | 3.3 |
| 0 0 3 | 4.9406 | 17.94 | 2 | 352.2 | 31.6 |
| 1 1 −2 | 4.6856 | 18.92 | 2 | 114.6 | 3.0 |
| 1 0 2 | 4.6237 | 19.18 | 2 | 236.0 | 12.4 |
| 1 −2 0 | 4.2546 | 20.86 | 2 | 212.7 | 8.4 |
| 0 2 −1 | 4.2301 | 20.98 | 2 | 199.9 | 7.4 |
| 1 1 −3 | 4.0906 | 21.71 | 2 | 120.5 | 2.5 |
| −1 2 1 | 4.0115 | 22.14 | 2 | 103.1 | 1.8 |
| 0 2 −2 | 4.0071 | 22.17 | 2 | 109.8 | 2.0 |
| 1 −2 2 | 3.8136 | 23.31 | 2 | 111.8 | 1.9 |
| 2 0 −1 | 3.7885 | 23.46 | 2 | 224.9 | 7.4 |
| 1 0 −4 | 3.7291 | 23.84 | 2 | 197.4 | 5.5 |
| 0 0 4 | 3.7054 | 24.00 | 2 | 548.7 | 42.0 |
| −2 1 2 | 3.6931 | 24.08 | 2 | 126.2 | 2.2 |
| 2 0 −2 | 3.6886 | 24.11 | 2 | 593.8 | 48.7 |
| 0 2 −3 | 3.5857 | 24.81 | 2 | 503.3 | 32.9 |
| −1 2 2 | 3.5773 | 24.87 | 2 | 517.0 | 34.6 |
| 2 −1 1 | 3.5746 | 24.89 | 2 | 123.2 | 2.0 |
| 1 1 2 | 3.5415 | 25.13 | 2 | 167.1 | 3.5 |
| 1 −2 3 | 3.3488 | 26.60 | 2 | 602.7 | 40.8 |
| 2 0 1 | 3.3458 | 26.62 | 2 | 498.6 | 27.8 |
| 2 −2 0 | 3.3451 | 26.63 | 2 | 471.4 | 24.9 |
| 0 2 2 | 3.3091 | 26.92 | 2 | 602.8 | 39.7 |
| −2 2 1 | 3.3086 | 26.93 | 2 | 503.8 | 27.8 |
| 1 2 −1 | 3.3006 | 26.99 | 2 | 464.5 | 23.5 |
| 1 2 −2 | 3.2743 | 27.21 | 2 | 516.2 | 28.5 |
| 2 −2 1 | 3.2193 | 27.69 | 2 | 183.9 | 3.5 |
| 2 −1 2 | 3.1925 | 27.93 | 2 | 161.6 | 2.6 |
| 1 2 0 | 3.1715 | 28.11 | 2 | 204.1 | 4.2 |
| 0 2 −4 | 3.1253 | 28.54 | 2 | 156.6 | 2.4 |
| −2 2 2 | 3.1244 | 28.55 | 2 | 147.6 | 2.1 |
| −1 2 3 | 3.1121 | 28.66 | 2 | 152.1 | 2.2 |
| 1 2 −3 | 3.1030 | 28.75 | 2 | 151.0 | 2.2 |
| 1 0 −5 | 3.0434 | 29.32 | 2 | 342.7 | 10.7 |
| 2 0 −4 | 3.0364 | 29.39 | 2 | 427.2 | 16.6 |
| 2 0 2 | 2.9772 | 29.99 | 2 | 810.3 | 57.1 |
| 0 0 5 | 2.9643 | 30.12 | 2 | 296.8 | 7.6 |
| 1 −2 4 | 2.9026 | 30.78 | 2 | 338.3 | 9.4 |
| 0 2 3 | 2.8707 | 31.13 | 2 | 325.2 | 8.5 |
| −2 2 3 | 2.8556 | 31.30 | 2 | 164.7 | 2.2 |
| 0 3 −1 | 2.8228 | 31.67 | 2 | 152.7 | 1.8 |
| 2 −2 3 | 2.6915 | 33.26 | 2 | 241.1 | 4.0 |
| 2 −3 0 | 2.6677 | 33.57 | 2 | 193.0 | 2.5 |
| 1 2 2 | 2.6539 | 33.75 | 2 | 247.2 | 4.1 |
| −2 2 4 | 2.5656 | 34.94 | 2 | 721.6 | 32.5 |
| 1 2 −5 | 2.5621 | 34.99 | 2 | 724.6 | 32.7 |
| 1 −2 5 | 2.5213 | 35.58 | 2 | 215.3 | 2.8 |
| 3 0 −2 | 2.5209 | 35.58 | 2 | 254.9 | 3.9 |
| −3 2 1 | 2.5155 | 35.66 | 2 | 336.7 | 6.8 |
| 0 2 4 | 2.4963 | 35.95 | 2 | 218.5 | 2.8 |
| 3 −2 0 | 2.4925 | 36.00 | 2 | 213.1 | 2.7 |
| 2 2 −2 | 2.4865 | 36.09 | 2 | 326.4 | 6.2 |
| 0 0 6 | 2.4703 | 36.34 | 2 | 207.9 | 2.5 |
| 2 2 −1 | 2.4605 | 36.49 | 2 | 205.2 | 2.4 |
| 1 −3 4 | 2.4517 | 36.62 | 2 | 204.8 | 2.4 |
| 3 0 0 | 2.4351 | 36.88 | 2 | 180.7 | 1.8 |
| 1 3 −2 | 2.4232 | 37.07 | 2 | 204.2 | 2.3 |
| 1 3 −1 | 2.4081 | 37.31 | 2 | 218.3 | 2.6 |
| −1 3 3 | 2.3814 | 37.75 | 2 | 223.9 | 2.6 |
| 2 0 −6 | 2.3581 | 38.13 | 2 | 217.1 | 2.4 |
| 1 2 −6 | 2.2927 | 39.26 | 2 | 320.8 | 5.0 |
| −2 2 5 | 2.2922 | 39.27 | 2 | 307.0 | 4.6 |
| 0 3 −5 | 2.2871 | 39.36 | 2 | 221.4 | 2.4 |
| 3 −2 2 | 2.2695 | 39.68 | 2 | 206.7 | 2.0 |
| 2 2 1 | 2.2396 | 40.23 | 2 | 196.5 | 1.8 |
| 3 −3 0 | 2.2301 | 40.41 | 2 | 226.5 | 2.3 |
| −3 3 1 | 2.2262 | 40.49 | 2 | 255.1 | 2.9 |
| −3 2 4 | 2.2148 | 40.71 | 2 | 276.6 | 3.4 |
| 1 −4 1 | 2.2147 | 40.71 | 2 | 792.0 | 28.0 |
| 1 −2 6 | 2.2084 | 40.83 | 2 | 226.0 | 2.3 |
| 2 2 −5 | 2.2029 | 40.93 | 2 | 275.1 | 3.3 |
| 1 0 −7 | 2.1959 | 41.07 | 2 | 345.8 | 5.2 |
| 1 −4 2 | 2.1930 | 41.13 | 2 | 206.6 | 1.9 |
| 0 2 5 | 2.1890 | 41.21 | 2 | 233.9 | 2.4 |
| 3 0 −5 | 2.1889 | 41.21 | 2 | 210.7 | 1.9 |
| 1 0 6 | 2.1714 | 41.56 | 2 | 208.9 | 1.9 |
| 2 −2 5 | 2.1516 | 41.96 | 2 | 490.1 | 10.0 |
| −2 3 4 | 2.1437 | 42.12 | 2 | 246.5 | 2.5 |
| 2 −4 1 | 2.1280 | 42.44 | 2 | 212.8 | 1.8 |
| 1 2 4 | 2.1274 | 42.46 | 2 | 498.5 | 10.1 |
| 2 0 −7 | 2.0888 | 43.28 | 2 | 502.6 | 9.8 |
| 0 2 −7 | 2.0815 | 43.44 | 2 | 319.7 | 3.9 |
| −1 2 6 | 2.0708 | 43.68 | 2 | 324.8 | 4.0 |
| 2 0 5 | 2.0502 | 44.14 | 2 | 467.1 | 8.1 |
| 3 0 −6 | 2.0243 | 44.73 | 2 | 569.4 | 11.7 |
| 1 −3 6 | 2.0184 | 44.87 | 2 | 236.5 | 2.0 |
| 2 −4 3 | 2.0086 | 45.10 | 2 | 223.6 | 1.8 |
| 0 3 4 | 2.0071 | 45.14 | 2 | 240.8 | 2.1 |
| 2 3 −3 | 1.9926 | 45.48 | 2 | 278.7 | 2.7 |
| 1 3 −6 | 1.9891 | 45.57 | 2 | 258.3 | 2.3 |
| 0 4 1 | 1.9864 | 45.63 | 2 | 240.2 | 2.0 |
| 3 0 3 | 1.9848 | 45.67 | 2 | 410.7 | 5.8 |
| 1 −2 7 | 1.9542 | 46.43 | 2 | 568.7 | 10.7 |
| −4 2 2 | 1.9483 | 46.58 | 2 | 423.8 | 5.9 |
| 0 2 6 | 1.9388 | 46.82 | 2 | 562.0 | 10.3 |
| 3 2 −3 | 1.9301 | 47.04 | 2 | 415.3 | 5.6 |
| 1 0 −8 | 1.9219 | 47.26 | 2 | 400.8 | 5.1 |
| −4 2 3 | 1.9110 | 47.54 | 2 | 527.6 | 8.8 |
| 1 −4 5 | 1.9080 | 47.62 | 2 | 357.6 | 4.0 |
| −3 4 1 | 1.9076 | 47.63 | 2 | 369.6 | 4.3 |
| 1 0 7 | 1.9028 | 47.76 | 2 | 295.6 | 2.7 |
| 3 2 −4 | 1.8956 | 47.95 | 2 | 539.6 | 9.0 |
| 4 0 −2 | 1.8943 | 47.99 | 2 | 390.7 | 4.7 |
| −1 4 3 | 1.8941 | 47.99 | 2 | 348.4 | 3.7 |
| 1 4 −3 | 1.8900 | 48.10 | 2 | 378.1 | 4.4 |
| 4 −2 1 | 1.8667 | 48.74 | 2 | 588.8 | 10.3 |
| 2 0 −8 | 1.8646 | 48.80 | 2 | 359.7 | 3.8 |
| 3 0 −7 | 1.8619 | 48.88 | 2 | 291.3 | 2.5 |
| 3 −4 2 | 1.8597 | 48.94 | 2 | 367.5 | 4.0 |
| 3 2 0 | 1.8459 | 49.33 | 2 | 593.7 | 10.2 |
| 1 4 0 | 1.8341 | 49.67 | 2 | 379.5 | 4.1 |
| 4 0 0 | 1.8263 | 49.89 | 2 | 442.9 | 5.5 |
| −3 4 3 | 1.7938 | 50.86 | 2 | 261.0 | 1.8 |
| 3 −4 3 | 1.7899 | 50.98 | 2 | 530.2 | 7.5 |
| 3 −2 5 | 1.7897 | 50.99 | 2 | 447.8 | 5.4 |
| 1 4 −5 | 1.7849 | 51.14 | 2 | 258.3 | 1.8 |
| 2 2 4 | 1.7708 | 51.57 | 2 | 445.5 | 5.2 |
| 1 4 1 | 1.7643 | 51.78 | 2 | 521.3 | 7.0 |
| 1 0 −9 | 1.7069 | 53.65 | 2 | 319.4 | 2.4 |
| 4 0 −6 | 1.7008 | 53.86 | 2 | 497.3 | 5.9 |
| 1 2 −9 | 1.6700 | 54.94 | 2 | 305.2 | 2.1 |
| −4 2 6 | 1.6678 | 55.02 | 2 | 279.9 | 1.8 |
| −2 2 8 | 1.6663 | 55.07 | 2 | 299.2 | 2.0 |
| 3 2 −7 | 1.6609 | 55.26 | 2 | 283.1 | 1.8 |
| 2 0 7 | 1.6511 | 55.62 | 2 | 335.5 | 2.5 |
| 0 0 9 | 1.6469 | 55.78 | 2 | 585.3 | 7.5 |
| 3 −2 6 | 1.6446 | 55.86 | 2 | 317.5 | 2.2 |
| 2 2 5 | 1.6287 | 56.45 | 2 | 308.7 | 2.0 |
| 4 0 3 | 1.5816 | 58.29 | 2 | 546.8 | 5.9 |
| 0 4 −8 | 1.5626 | 59.07 | 2 | 330.8 | 2.1 |
| −2 4 6 | 1.5561 | 59.34 | 2 | 320.4 | 2.0 |
| −3 4 6 | 1.5197 | 60.91 | 2 | 335.8 | 2.0 |
| 1 4 −8 | 1.5195 | 60.92 | 2 | 324.0 | 1.9 |
| 5 0 −4 | 1.5025 | 61.69 | 2 | 534.9 | 5.0 |
| −4 4 5 | 1.4981 | 61.89 | 2 | 378.5 | 2.5 |
| 2 4 −7 | 1.4903 | 62.25 | 2 | 391.2 | 2.6 |
| 4 0 4 | 1.4886 | 62.32 | 2 | 389.4 | 2.6 |
| −4 2 8 | 1.4709 | 63.16 | 2 | 430.6 | 3.1 |
| 3 2 −9 | 1.4678 | 63.31 | 2 | 431.8 | 3.1 |
| 1 0 10 | 1.3827 | 67.71 | 2 | 359.5 | 1.8 |
| −5 4 5 | 1.3540 | 69.35 | 2 | 363.3 | 1.8 |

## Limits

As a test, six supercells were drawn from the harmonic phonons' own distribution of displacements, with zero-point motion. This is the rms force that the harmonic constants miss in them, as a share of the whole, at the first of 100, 300 and 600 K where it passes 40%. A large share need not shift an element's mean frequency much.

| T (K) | All atoms of S39 | F | Cs | Po |
| --- | --- | --- | --- | --- |
| 300 | 40% | 42% | 54% | 33% |
| 600 | 52% | 53% | 59% | 49% |

Texture, absorption, anomalous scattering and diffuse scattering are left out. In S39 52% of the rms force at 600 K isn't harmonic, so its values at that temperature and above are rough. For Cs in S39 54% of the rms force isn't harmonic at 300 K, so that element's motion is rough from there. No separate long-range electric term is added to the phonons, so the splitting of longitudinal from transverse optical modes is missing at Γ and rough near it. No neutron scattering length is tabulated for Po in pymatgen, so there is no neutron pattern.


The expansion behind the warm cell proved to hang on the size of the strains used to find it, so that cell and its lines' angles
  are rough.